# Local structure and the atoms' vibrations: Cr2SnCl10, polymorph S2

The nominal charges in Cr2SnCl10 are Cr +3, Sn +4 and Cl -1.

The phonons here are calculated in the learned interatomic potential that was used for the structure search.

Total scattering and X-ray absorption fine structure see distances between atoms, blurred by vibration. Neighbours tend to move together, so the blur is less than their separate motions would give. For two atoms joined by the unit vector d, the mean square relative displacement is σ² = d·U₁·d + d·U₂·d − 2⟨(d·u₁)(d·u₂)⟩, where U is an atom's own mean square displacement and the last term is summed over all the phonons with their phases.

## Polymorph S2

The phonons are the learned potential's, from a supercell of 1560 atoms and a mesh of 8×6×6 wave vectors. Distances are those of its static structure, with no thermal expansion.

### Near contacts

Each row is a set of contacts that symmetry makes equal, in the first shell of its two elements. Two elements are listed if their shortest distance is within 1.25 times the larger of their nearest-neighbour distances. A shell ends at the widest gap in their distances that begins within 1.35 times the shortest. σ² is in Å². The last column is the share of the two atoms' separate motion at 300 K that their moving together removes.

| Pair | Length (Å) | In the primitive cell | σ² at 20 K | σ² at 100 K | σ² at 200 K | σ² at 300 K | σ² at 450 K | σ² at 600 K | Correlation |
| --- | --- | --- | --- | --- | --- | --- | --- | --- | --- |
| Cr–Cl | 2.333 | 4 | 0.0025 | 0.0026 | 0.0032 | 0.0040 | 0.0056 | 0.0072 | 85% |
| Cr–Cl | 2.334 | 4 | 0.0025 | 0.0026 | 0.0032 | 0.0041 | 0.0056 | 0.0072 | 85% |
| Cr–Cl | 2.335 | 4 | 0.0025 | 0.0026 | 0.0032 | 0.0041 | 0.0056 | 0.0073 | 86% |
| Cr–Cl | 2.335 | 4 | 0.0025 | 0.0026 | 0.0032 | 0.0041 | 0.0056 | 0.0073 | 86% |
| Cr–Cl | 2.335 | 4 | 0.0025 | 0.0026 | 0.0032 | 0.0041 | 0.0056 | 0.0072 | 86% |
| Cr–Cl | 2.335 | 4 | 0.0025 | 0.0026 | 0.0032 | 0.0041 | 0.0057 | 0.0073 | 86% |
| Cr–Cl | 2.336 | 4 | 0.0025 | 0.0026 | 0.0032 | 0.0041 | 0.0057 | 0.0073 | 86% |
| Cr–Cl | 2.336 | 4 | 0.0025 | 0.0026 | 0.0032 | 0.0041 | 0.0056 | 0.0073 | 85% |
| Cr–Cl | 2.337 | 4 | 0.0025 | 0.0026 | 0.0032 | 0.0041 | 0.0057 | 0.0073 | 86% |
| Cr–Cl | 2.338 | 4 | 0.0025 | 0.0026 | 0.0032 | 0.0041 | 0.0057 | 0.0074 | 86% |
| Cr–Cl | 2.338 | 4 | 0.0025 | 0.0026 | 0.0032 | 0.0041 | 0.0057 | 0.0074 | 85% |
| Cr–Cl | 2.341 | 4 | 0.0026 | 0.0027 | 0.0033 | 0.0042 | 0.0058 | 0.0075 | 86% |
| Sn–Cl | 2.274 | 4 | 0.0015 | 0.0015 | 0.0017 | 0.0021 | 0.0027 | 0.0034 | 96% |
| Sn–Cl | 2.277 | 4 | 0.0015 | 0.0016 | 0.0017 | 0.0021 | 0.0027 | 0.0035 | 98% |
| Sn–Cl | 2.282 | 4 | 0.0016 | 0.0016 | 0.0018 | 0.0021 | 0.0028 | 0.0035 | 98% |
| Sn–Cl | 2.287 | 4 | 0.0016 | 0.0016 | 0.0018 | 0.0022 | 0.0029 | 0.0036 | 98% |

Where a shell is narrow, a measurement sees its thermal σ² and the static variance of its lengths added together. By kind, and split at any gap of over 0.2 Å, these are:

| Pair | Contacts in the primitive cell | Mean length (Å) | Static variance (Å²) | Thermal σ² at 20 K (Å²) | At 300 K | Range of lengths (Å) | Range of σ² at 300 K |
| --- | --- | --- | --- | --- | --- | --- | --- |
| Cr–Cl | 48 | 2.336 | 0.0000 | 0.0025 | 0.0041 | 2.333 to 2.341 | 0.0040 to 0.0042 |
| Sn–Cl | 16 | 2.280 | 0.0000 | 0.0015 | 0.0021 | 2.274 to 2.287 | 0.0021 to 0.0022 |

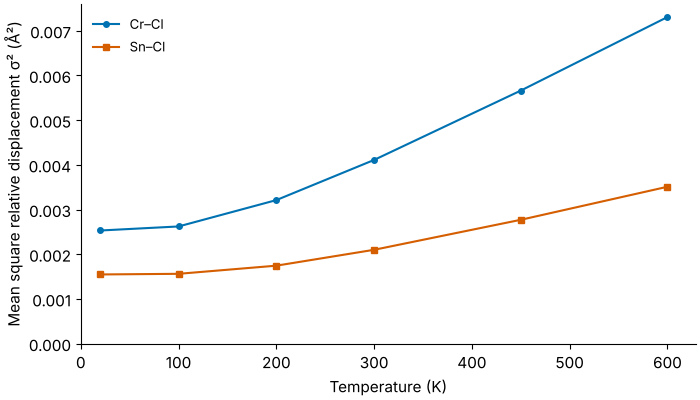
The mean σ² of each kind of near contact in S2. A stiff bond has a small value that rises slowly.

### Pair distribution

Every pair within 13.5 Å adds a Gaussian of variance σ² at its distance. With ρᵢⱼ(r) the pairs of two elements per Å and per atom, each counted from both of its atoms, ρ the atoms per Å³ and w an element's weight, G(r) = Σ wᵢ·wⱼ·ρᵢⱼ(r)/(⟨w⟩²·r) − 4πr·ρ. Here ρ = 1/27.463. For X-rays w is taken as the atomic number, and for neutrons it is the natural element's scattering length in pymatgen's table. At 300 K, in 1/Å²:

| r (Å) | X-rays | neutrons |
| --- | --- | --- |
| 1.20 | −0.55 | −0.55 |
| 1.30 | −0.59 | −0.59 |
| 1.40 | −0.64 | −0.64 |
| 1.50 | −0.69 | −0.69 |
| 1.60 | −0.73 | −0.73 |
| 1.70 | −0.78 | −0.78 |
| 1.80 | −0.82 | −0.82 |
| 1.90 | −0.87 | −0.87 |
| 2.00 | −0.92 | −0.92 |
| 2.10 | −0.95 | −0.96 |
| 2.20 | 0.59 | −0.29 |
| 2.30 | 7.26 | 2.83 |
| 2.40 | 1.84 | 0.40 |
| 2.50 | −0.97 | −1.06 |
| 2.60 | −1.19 | −1.18 |
| 2.70 | −1.23 | −1.22 |
| 2.80 | −1.27 | −1.26 |
| 2.90 | −1.29 | −1.26 |
| 3.00 | −1.23 | −1.11 |
| 3.10 | −0.75 | −0.16 |
| 3.20 | 0.22 | 1.70 |
| 3.30 | 1.21 | 3.09 |
| 3.40 | 1.70 | 2.98 |
| 3.50 | 0.73 | 1.84 |
| 3.60 | 0.07 | 1.35 |
| 3.70 | −0.01 | 1.26 |
| 3.80 | −0.27 | 0.68 |
| 3.90 | −0.62 | −0.12 |
| 4.00 | −0.66 | −0.54 |
| 4.10 | −0.25 | −0.52 |
| 4.20 | 0.13 | −0.44 |
| 4.30 | −0.25 | −0.71 |
| 4.40 | −0.95 | −1.11 |
| 4.50 | −1.22 | −1.16 |
| 4.60 | −0.87 | −0.41 |
| 4.70 | −0.67 | −0.07 |
| 4.80 | −0.97 | −0.78 |
| 4.90 | −0.95 | −0.98 |
| 5.00 | −0.73 | −0.94 |
| 5.10 | −0.31 | −0.86 |
| 5.20 | 0.60 | −0.53 |
| 5.30 | 1.51 | −0.16 |
| 5.40 | 1.49 | −0.20 |
| 5.50 | 1.06 | −0.31 |
| 5.60 | 0.74 | −0.10 |
| 5.70 | 0.70 | 0.70 |
| 5.80 | 1.18 | 1.97 |
| 5.90 | 1.49 | 2.61 |
| 6.00 | 0.67 | 1.85 |
| 6.10 | −0.50 | 0.57 |
| 6.20 | −1.07 | −0.20 |
| 6.30 | −1.18 | −0.47 |
| 6.40 | −1.09 | −0.51 |
| 6.50 | −0.89 | −0.47 |
| 6.60 | −0.61 | −0.41 |
| 6.70 | −0.29 | −0.36 |
| 6.80 | 0.06 | −0.23 |
| 6.90 | 0.31 | −0.01 |
| 7.00 | 0.57 | 0.13 |
| 7.10 | 0.93 | 0.14 |
| 7.20 | 1.13 | 0.09 |
| 7.30 | 0.98 | 0.07 |
| 7.40 | 0.64 | 0.17 |
| 7.50 | 0.34 | 0.23 |
| 7.60 | 0.13 | 0.19 |
| 7.70 | 0.01 | 0.14 |
| 7.80 | 0.01 | 0.04 |
| 7.90 | 0.06 | −0.09 |
| 8.00 | −0.13 | −0.33 |

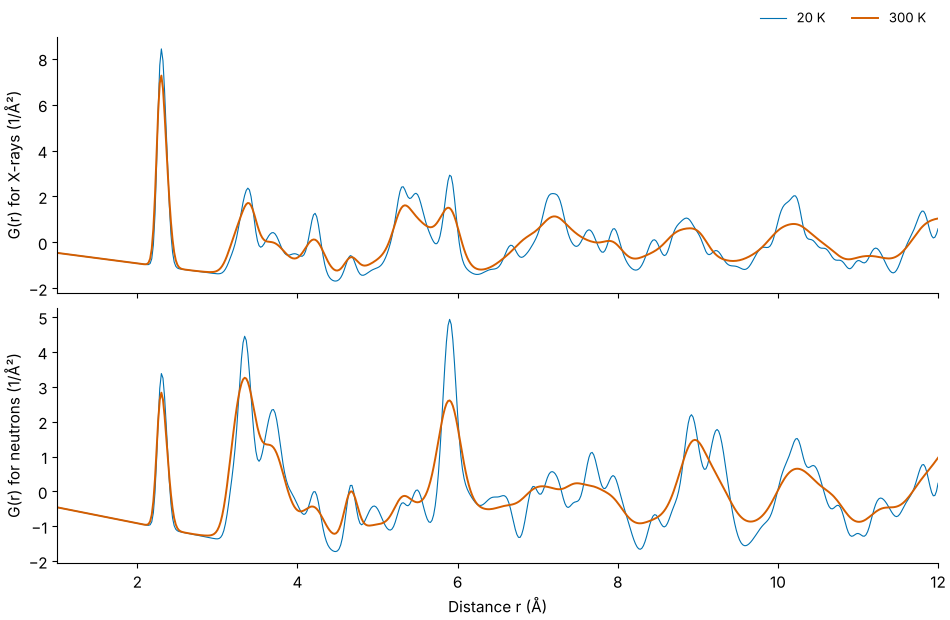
The reduced pair distribution function of S2 at 20 and 300 K, weighted for X-rays and for neutrons. The peaks' widths come from harmonic vibration alone, with no instrument's blur.

### Kinetic energies and isotopes

An atom's kinetic energy K is half of its share of every mode's energy, and its mean force constant is its mass times its mean square angular frequency. K exceeds the classical 3kT/2 by an amount that, when hot, goes as the force constant over the mass, so among one element's sites the stiffest draws the heavy isotopes most. Modes too soft to count elsewhere are given their classical energy here. For a nominal isotope one unit heavier than the element's mean mass m, whether or not it has one, ln β = (K/kT − 3/2)/(m + 1), to first order in the mass. For the first site below at 300 K that is (42.553/25.852 − 1.5)/(35.45 + 1) = 4.01×10⁻³. Between two phases at equilibrium the difference of their 1000 ln β is the vibrational part of the fractionation, per thousand. In the heaviest elements the nucleus's size matters more.

| Element | Atoms | Nearest neighbour (Å) | K at 20 K (meV) | K at 300 K | K at 600 K | Force constant (N/m) | 1000 ln β at 300 K | At 600 K |
| --- | --- | --- | --- | --- | --- | --- | --- | --- |
| Cl | 4 | 2.336 | 19.439 | 42.553 | 79.487 | 109 | 4.01 | 1.02 |
| Cl | 4 | 2.334 | 19.587 | 42.608 | 79.516 | 111 | 4.07 | 1.04 |
| Cl | 4 | 2.287 | 14.923 | 42.001 | 79.228 | 95 | 3.42 | 0.89 |
| Cl | 4 | 2.277 | 15.020 | 42.107 | 79.286 | 99 | 3.53 | 0.92 |
| Cl | 4 | 2.274 | 15.308 | 42.219 | 79.346 | 102 | 3.65 | 0.95 |
| Cl | 4 | 2.282 | 14.987 | 42.067 | 79.264 | 97 | 3.49 | 0.91 |
| Cl | 4 | 2.333 | 19.790 | 42.650 | 79.537 | 112 | 4.11 | 1.05 |
| Cl | 4 | 2.338 | 19.469 | 42.548 | 79.484 | 109 | 4.00 | 1.02 |
| Cl | 4 | 2.335 | 19.592 | 42.606 | 79.514 | 111 | 4.06 | 1.04 |
| Cl | 4 | 2.336 | 19.491 | 42.571 | 79.497 | 110 | 4.03 | 1.03 |
| Cr | 4 | 2.333 | 24.083 | 44.515 | 80.518 | 247 | 4.19 | 1.08 |
| Cr | 2 | 2.335 | 23.960 | 44.468 | 80.492 | 245 | 4.15 | 1.07 |
| Cr | 2 | 2.335 | 23.986 | 44.475 | 80.496 | 245 | 4.16 | 1.07 |
| Sn | 4 | 2.274 | 14.887 | 42.252 | 79.365 | 345 | 1.12 | 0.29 |

## Limits

As a test, six supercells were drawn from the harmonic phonons' own distribution of displacements, with zero-point motion. This is the rms force that the harmonic constants miss in them, as a share of the whole, at the first of 100, 300 and 600 K where it passes 40%. The test's supercell is smaller than the phonons', and has harmonic constants of its own. A large share need not shift an element's mean frequency much.

| T (K) | All atoms of S2 | Cl | Cr | Sn |
| --- | --- | --- | --- | --- |
| 300 | 47% | 54% | 21% | 48% |

The motion is harmonic, so the peaks are symmetric. These values have no error bar of their own. The potential has no spins, so magnetic order, its heat capacity and its coupling to the lattice are left out. In S2 47% of the rms force at 300 K isn't harmonic, so its values at that temperature and above are rough. No separate long-range electric term is added to the phonons, so the splitting of longitudinal from transverse optical modes is missing at Γ and rough near it.
